# Inelastic neutron scattering: Fe5Pd4O2F14, polymorph S2

The nominal charges in Fe5Pd4O2F14 are Fe +2, Pd +2, O -2 and F -1.

The phonons here are calculated in the learned interatomic potential that was used for the structure search.

A neutron that creates a phonon loses that phonon's energy, so the scattering at each momentum transfer Q maps the spectrum. For one mode of angular frequency ω and eigenvector e, the strength is |Σ b·exp(−Q·U·Q/2)·(Q·e)/√m|²·(n + 1)·ħ/(2ω). Σ runs over the primitive cell's N atoms, b is the natural element's coherent scattering length in pymatgen's table, U the atom's mean square displacement, m its mass and n the mode's occupation. The dynamical matrix is taken at Q with the atoms' positions in its phases, so e already holds the phase factor through which the atoms interfere. S(Q, E) is the sum of the strengths in an energy bin, averaged over the directions of Q, and divided by N and by the bin's width. Modes under 0.1 THz are left out.

## Polymorph S2

The phonons are the learned potential's, from a supercell of 3100 atoms. In each of 40 shells of Q, 0.25 1/Å thick, 100 vectors were drawn at random. The table gives S(Q, E) in thousandths of fm² per meV and atom, averaged over ranges of Q in 1/Å. Empty rows are skipped. Below the optical modes the scattering comes from few of the vectors, and is the least sure. Warming fills the low modes, but its thermal factor also weakens every one-phonon line, so the warm spectrum can lie under the cold one at high energies.

| Energy (meV) | 20 K, Q 0 to 2 | 20 K, Q 2 to 4 | 20 K, Q 4 to 6 | 20 K, Q 6 to 8 | 20 K, Q 8 to 10 | 300 K, Q 2 to 10 |
| --- | --- | --- | --- | --- | --- | --- |
| 0.0 to 2.1 | 0.3 | 20.3 | 2.9 | 26.6 | 78.8 | 215.6 |
| 2.1 to 4.3 | 1.6 | 9.1 | 19.7 | 61.7 | 89.4 | 201.2 |
| 4.3 to 6.4 | 2.7 | 20.3 | 55.9 | 128.0 | 171.1 | 295.5 |
| 6.4 to 8.6 | 4.1 | 39.9 | 106.9 | 185.3 | 260.6 | 363.3 |
| 8.6 to 10.7 | 4.1 | 46.8 | 110.2 | 224.6 | 277.0 | 318.1 |
| 10.7 to 12.9 | 3.4 | 45.4 | 108.5 | 209.1 | 285.5 | 259.0 |
| 12.9 to 15.0 | 3.1 | 40.3 | 96.8 | 188.6 | 233.6 | 197.3 |
| 15.0 to 17.2 | 3.2 | 35.0 | 82.2 | 168.6 | 213.7 | 155.5 |
| 17.2 to 19.3 | 2.4 | 26.0 | 67.0 | 118.2 | 152.4 | 103.7 |
| 19.3 to 21.5 | 2.8 | 28.2 | 69.3 | 129.8 | 169.4 | 104.3 |
| 21.5 to 23.6 | 2.9 | 27.9 | 67.0 | 123.4 | 166.3 | 95.9 |
| 23.6 to 25.7 | 3.2 | 27.6 | 67.9 | 119.0 | 166.7 | 91.2 |
| 25.7 to 27.9 | 3.6 | 27.3 | 66.5 | 119.0 | 164.1 | 85.1 |
| 27.9 to 30.0 | 3.1 | 18.6 | 44.8 | 84.5 | 121.4 | 57.4 |
| 30.0 to 32.2 | 3.0 | 15.0 | 35.3 | 65.2 | 101.1 | 44.6 |
| 32.2 to 34.3 | 1.6 | 9.5 | 23.3 | 43.8 | 67.5 | 29.8 |
| 34.3 to 36.5 | 2.2 | 12.2 | 28.0 | 53.7 | 77.6 | 34.6 |
| 36.5 to 38.6 | 0.8 | 6.6 | 15.0 | 30.5 | 44.2 | 20.2 |
| 38.6 to 40.8 | 0.4 | 3.8 | 8.7 | 17.2 | 22.0 | 11.0 |
| 40.8 to 42.9 | 0.9 | 7.4 | 20.1 | 36.7 | 53.4 | 24.5 |
| 42.9 to 45.0 | 0.8 | 5.3 | 15.1 | 24.5 | 44.9 | 18.3 |
| 45.0 to 47.2 | 1.0 | 6.8 | 18.5 | 33.2 | 47.6 | 21.9 |
| 47.2 to 49.3 | 0.8 | 5.2 | 14.8 | 23.8 | 40.6 | 17.4 |
| 49.3 to 51.5 | 0.2 | 1.9 | 5.6 | 11.1 | 13.6 | 6.6 |
| 51.5 to 53.6 | 0.5 | 3.8 | 9.5 | 18.0 | 25.1 | 10.0 |
| 53.6 to 55.8 | 0.3 | 3.2 | 7.7 | 13.7 | 20.7 | 8.6 |
| 55.8 to 57.9 | 1.2 | 9.3 | 25.4 | 45.5 | 68.6 | 28.3 |
| 57.9 to 60.1 | 1.1 | 6.8 | 20.4 | 31.8 | 51.8 | 20.4 |
| 60.1 to 62.2 | 1.5 | 8.9 | 24.7 | 38.3 | 62.4 | 24.5 |
| 62.2 to 64.4 | 1.8 | 8.2 | 23.7 | 34.4 | 64.3 | 23.4 |
| 64.4 to 66.5 | 2.2 | 8.8 | 24.3 | 37.8 | 67.2 | 24.1 |
| 66.5 to 68.6 | 0.1 | 0.4 | 1.2 | 1.6 | 3.6 | 1.1 |
| 72.9 to 75.1 | 0.7 | 2.5 | 7.1 | 10.9 | 20.9 | 7.1 |
| 75.1 to 77.2 | 0.7 | 2.1 | 6.2 | 9.6 | 17.4 | 5.9 |
| 77.2 to 79.4 | 1.4 | 4.0 | 12.2 | 21.3 | 32.0 | 12.2 |
| 79.4 to 81.5 | 0.6 | 3.2 | 8.1 | 14.0 | 23.0 | 9.0 |
| 81.5 to 83.7 | 0.2 | 1.1 | 2.5 | 4.1 | 7.4 | 2.8 |

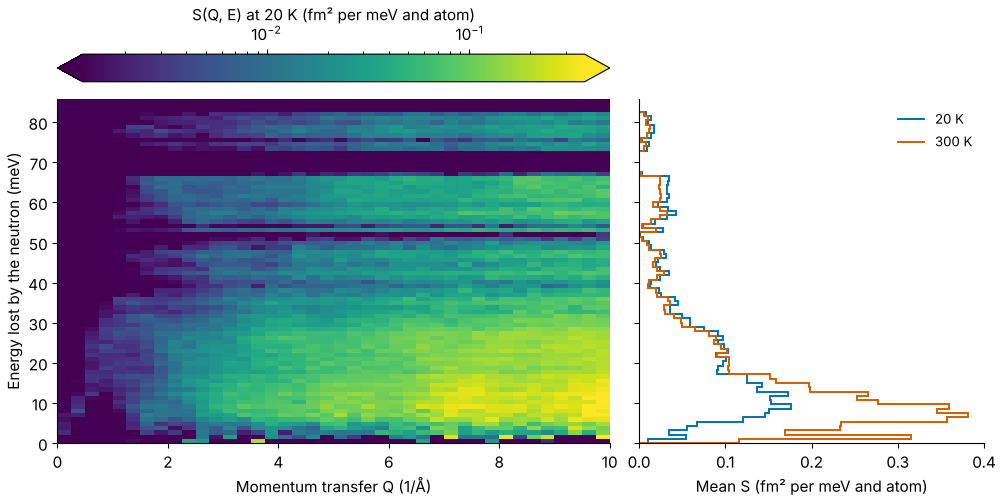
The coherent one-phonon scattering by a powder of S2 at 20 K (left, on a logarithmic scale), and its mean over Q from 2 to 10 1/Å at two temperatures (right). The speckle comes from sampling 100 vectors in each shell of Q.

These are the peaks of the mean spectrum at 20 K. A peak is a bin, 1.07 meV wide, that stands over three combined standard errors above the dip between it and any higher one. The search starts after the first bin that lies wholly above 0.1 THz, and at most the ten highest are listed.

| Energy (meV) | THz | S (fm² per meV and atom) | Standard error of S over ten batches of directions |
| --- | --- | --- | --- |
| 9.1 | 2.20 | 0.1764 | ±0.0040 |
| 20.9 | 5.06 | 0.1008 | ±0.0021 |
| 23.1 | 5.58 | 0.1032 | ±0.0022 |
| 34.9 | 8.43 | 0.0446 | ±0.0011 |
| 42.4 | 10.24 | 0.0345 | ±0.0011 |
| 46.7 | 11.28 | 0.0312 | ±0.0008 |
| 53.1 | 12.84 | 0.0277 | ±0.0007 |
| 57.4 | 13.88 | 0.0426 | ±0.0007 |
| 66.0 | 15.95 | 0.0351 | ±0.0008 |
| 77.8 | 18.80 | 0.0174 | ±0.0005 |

## Limits

The bars cover the sampling alone. Incoherent scattering, absorption, scattering by several phonons and the modes' widths are left out, as is which Q and E an instrument can reach. No separate long-range electric term is added to the phonons, so the splitting of longitudinal from transverse optical modes is missing at Γ and rough near it. The potential has no spins, and magnetic scattering is left out.
